# Inelastic neutron scattering: Sr5Ge2Cl2, polymorph S16

The nominal charges in Sr5Ge2Cl2 are Sr +2, Ge -4 and Cl -1.

The phonons here are calculated in the learned interatomic potential that was used for the structure search.

A neutron that creates a phonon loses that phonon's energy, so the scattering at each momentum transfer Q maps the spectrum. For one mode of angular frequency ω and eigenvector e, the strength is |Σ b·exp(−Q·U·Q/2)·(Q·e)/√m|²·(n + 1)·ħ/(2ω). Σ runs over the primitive cell's N atoms, b is the natural element's coherent scattering length in pymatgen's table, U the atom's mean square displacement, m its mass and n the mode's occupation. The dynamical matrix is taken at Q with the atoms' positions in its phases, so e already holds the phase factor through which the atoms interfere. S(Q, E) is the sum of the strengths in an energy bin, averaged over the directions of Q, and divided by N and by the bin's width. Modes under 0.1 THz are left out.

## Polymorph S16

The phonons are the learned potential's, from a supercell of 1440 atoms. In each of 40 shells of Q, 0.25 1/Å thick, 100 vectors were drawn at random. The table gives S(Q, E) in thousandths of fm² per meV and atom, averaged over ranges of Q in 1/Å. Empty rows are skipped. Below the optical modes the scattering comes from few of the vectors, and is the least sure. Warming fills the low modes, but its thermal factor also weakens every one-phonon line, so the warm spectrum can lie under the cold one at high energies.

| Energy (meV) | 20 K, Q 0 to 2 | 20 K, Q 2 to 4 | 20 K, Q 4 to 6 | 20 K, Q 6 to 8 | 20 K, Q 8 to 10 | 300 K, Q 2 to 10 |
| --- | --- | --- | --- | --- | --- | --- |
| 0.0 to 0.7 | 0.0 | 12.0 | 1.1 | 3.0 | 4.8 | 49.6 |
| 0.7 to 1.3 | 1.6 | 7.6 | 26.2 | 48.6 | 56.3 | 194.8 |
| 1.3 to 2.0 | 1.3 | 18.6 | 84.5 | 99.7 | 115.5 | 408.2 |
| 2.0 to 2.7 | 1.1 | 23.5 | 67.9 | 127.4 | 207.5 | 421.0 |
| 2.7 to 3.3 | 3.2 | 32.4 | 91.5 | 190.2 | 240.4 | 484.4 |
| 3.3 to 4.0 | 4.3 | 53.4 | 167.6 | 222.7 | 372.8 | 618.8 |
| 4.0 to 4.7 | 7.1 | 92.6 | 236.8 | 382.7 | 546.3 | 856.2 |
| 4.7 to 5.3 | 12.4 | 113.6 | 284.8 | 519.9 | 782.9 | 977.9 |
| 5.3 to 6.0 | 9.9 | 93.5 | 235.4 | 410.0 | 599.3 | 673.4 |
| 6.0 to 6.7 | 13.3 | 106.6 | 270.0 | 486.3 | 673.8 | 707.0 |
| 6.7 to 7.3 | 11.5 | 90.0 | 237.5 | 422.7 | 645.7 | 608.2 |
| 7.3 to 8.0 | 12.3 | 98.9 | 249.4 | 447.1 | 628.7 | 575.9 |
| 8.0 to 8.7 | 15.4 | 121.6 | 315.7 | 553.2 | 813.8 | 692.8 |
| 8.7 to 9.4 | 16.4 | 127.8 | 323.0 | 558.7 | 818.8 | 657.3 |
| 9.4 to 10.0 | 14.3 | 107.4 | 283.5 | 493.6 | 725.4 | 564.9 |
| 10.0 to 10.7 | 13.5 | 104.7 | 263.9 | 467.0 | 716.7 | 517.2 |
| 10.7 to 11.4 | 10.9 | 83.7 | 213.2 | 373.9 | 564.7 | 413.1 |
| 11.4 to 12.0 | 10.7 | 88.6 | 228.8 | 420.7 | 622.1 | 442.2 |
| 12.0 to 12.7 | 9.8 | 79.4 | 210.8 | 382.8 | 580.0 | 403.8 |
| 12.7 to 13.4 | 11.4 | 85.6 | 221.8 | 423.6 | 629.7 | 412.5 |
| 13.4 to 14.0 | 11.1 | 86.5 | 229.3 | 401.1 | 588.7 | 378.1 |
| 14.0 to 14.7 | 9.5 | 67.0 | 179.5 | 309.7 | 478.4 | 302.8 |
| 14.7 to 15.4 | 11.9 | 78.7 | 200.7 | 362.1 | 548.4 | 344.0 |
| 15.4 to 16.0 | 16.3 | 95.7 | 267.7 | 463.8 | 688.7 | 414.9 |
| 16.0 to 16.7 | 12.2 | 80.0 | 203.8 | 363.2 | 542.5 | 320.9 |
| 16.7 to 17.4 | 9.1 | 57.2 | 153.7 | 284.6 | 419.0 | 248.6 |
| 17.4 to 18.0 | 8.0 | 51.0 | 134.4 | 245.8 | 360.7 | 213.2 |
| 18.0 to 18.7 | 9.2 | 63.6 | 160.0 | 292.4 | 463.5 | 255.7 |
| 18.7 to 19.4 | 11.4 | 69.1 | 181.8 | 341.4 | 498.4 | 281.1 |
| 19.4 to 20.0 | 11.1 | 65.1 | 166.2 | 303.7 | 449.0 | 245.4 |
| 20.0 to 20.7 | 11.8 | 66.2 | 166.6 | 292.6 | 429.1 | 224.0 |
| 20.7 to 21.4 | 12.2 | 75.3 | 174.2 | 309.5 | 462.5 | 228.5 |
| 21.4 to 22.0 | 8.3 | 47.4 | 118.3 | 216.3 | 329.5 | 154.8 |
| 22.0 to 22.7 | 3.2 | 19.9 | 41.8 | 84.4 | 122.2 | 58.7 |
| 22.7 to 23.4 | 2.7 | 16.9 | 44.1 | 73.2 | 85.2 | 46.9 |
| 23.4 to 24.0 | 12.9 | 63.4 | 163.0 | 300.5 | 411.5 | 189.5 |
| 24.0 to 24.7 | 2.9 | 19.5 | 40.7 | 77.5 | 118.3 | 50.4 |
| 24.7 to 25.4 | 0.8 | 3.0 | 9.3 | 13.5 | 19.0 | 9.0 |
| 25.4 to 26.1 | 0.1 | 1.0 | 2.3 | 4.0 | 4.1 | 2.2 |

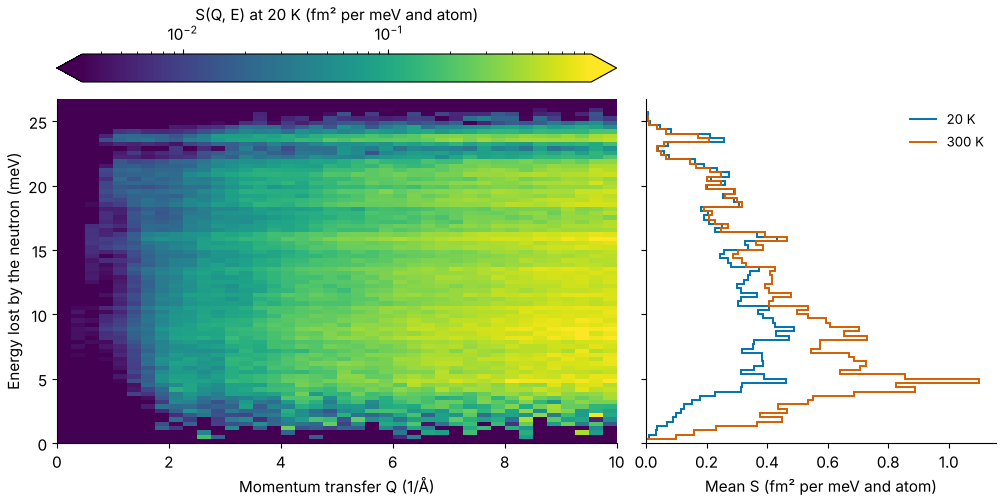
The coherent one-phonon scattering by a powder of S16 at 20 K (left, on a logarithmic scale), and its mean over Q from 2 to 10 1/Å at two temperatures (right). The speckle comes from sampling 100 vectors in each shell of Q.

These are the peaks of the mean spectrum at 20 K. A peak is a bin, 0.33 meV wide, that stands over three combined standard errors above the dip between it and any higher one. The search starts after the first bin that lies wholly above 0.1 THz, and at most the ten highest are listed.

| Energy (meV) | THz | S (fm² per meV and atom) | Standard error of S over ten batches of directions |
| --- | --- | --- | --- |
| 4.8 | 1.17 | 0.4612 | ±0.0127 |
| 6.2 | 1.49 | 0.3864 | ±0.0067 |
| 8.2 | 1.98 | 0.4733 | ±0.0101 |
| 8.9 | 2.14 | 0.4878 | ±0.0074 |
| 10.5 | 2.54 | 0.4073 | ±0.0071 |
| 11.5 | 2.79 | 0.3678 | ±0.0043 |
| 13.5 | 3.27 | 0.3721 | ±0.0065 |
| 15.9 | 3.84 | 0.4320 | ±0.0068 |
| 18.5 | 4.48 | 0.3065 | ±0.0051 |
| 19.5 | 4.72 | 0.2897 | ±0.0067 |

## Limits

As a test, six supercells were drawn from the harmonic phonons' own distribution of displacements, with zero-point motion. This is the rms force that the harmonic constants miss in them, as a share of the whole, at the first of 100, 300 and 600 K where it passes 40%. The test's supercell is smaller than the phonons', and has harmonic constants of its own. A large share need not shift an element's mean frequency much.

| T (K) | All atoms of S16 | Cl | Ge | Sr |
| --- | --- | --- | --- | --- |
| 600 | 52% | 66% | 35% | 51% |

The bars cover the sampling alone. Incoherent scattering, absorption, scattering by several phonons and the modes' widths are left out, as is which Q and E an instrument can reach. In S16 52% of the rms force at 600 K isn't harmonic, so its values at that temperature and above are rough. No separate long-range electric term is added to the phonons, so the splitting of longitudinal from transverse optical modes is missing at Γ and rough near it.
